# Thermoelectric transport: Bi3SbW3I32, polymorph F3

The bands are VASP's, in r²SCAN, with a Hubbard U where the polymorph has one.

The nominal charges in Bi3SbW3I32 are Bi +3, Sb +5, W +6 and I -1.

## Thermoelectric transport in Bi3SbW3I32 (F3)

The values are those of one ordering, F3-1, which stands for 90% of the polymorph at 300 K. The other orderings are left out, and so is the scattering by disorder. The bands, and any rates of scattering, are those of the calculation of the carriers.

### From the bands alone

The Seebeck coefficient S is the mean entropy that a carrier takes with it, over its charge. It depends on how the time between collisions changes with energy, and not on its size, so with few carriers, all of one kind, the bands nearly settle it. Rigid bands are filled to each doping. Two simple models show how much it hangs on the scattering: one time for all carriers, and a rate in proportion to the density of states, as sound waves give. σ/τ is the conductivity for each second of that one time. A mean S is tr(σS)/tr σ, in which each direction counts by its conductivity, so off-diagonal terms can put it outside the three entries shown. The second model's rate can turn the sign of S, which is that model's doing and no prediction. Where heat excites about as many carriers as the doping gives, electrons and holes cancel in S, which then hangs on the gap and on the ratio of their times.

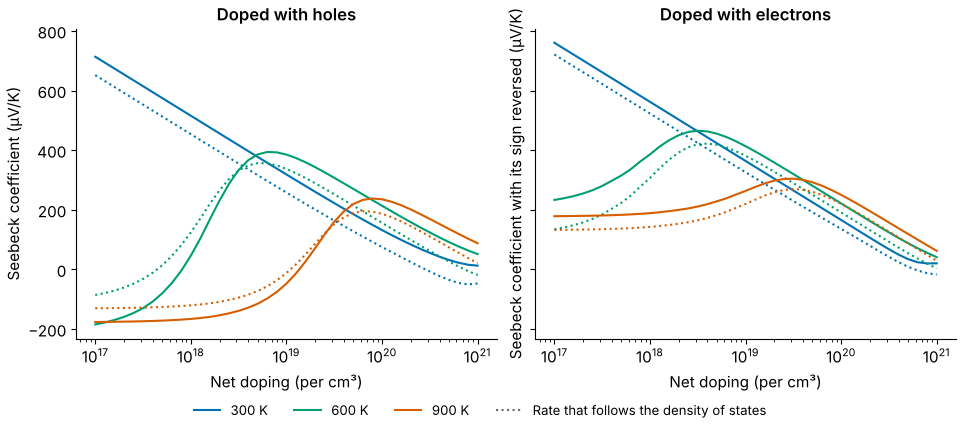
The Seebeck coefficient of Bi3SbW3I32 (F3) from its bands alone, for grains side by side. Solid lines give every carrier the same time between collisions, and dotted ones a rate of scattering in proportion to the density of states.

With holes, BoltzTraP2's sums give the following, with S in μV/K:

| T (K) | Net doping per cm³ | Fermi level into the band (eV) | S xx | S yy | S zz | Mean S | Mean S in the second model | σ/τ (S/(m s)) |
| --- | --- | --- | --- | --- | --- | --- | --- | --- |
| 300 | 10¹⁷ | −0.161 | +708 | +734 | +745 | +713 | +652 | 2.36×10¹⁵ |
| 300 | 3×10¹⁷ | −0.132 | +614 | +640 | +650 | +619 | +557 | 7.09×10¹⁵ |
| 300 | 10¹⁸ | −0.101 | +511 | +537 | +547 | +516 | +454 | 2.36×10¹⁶ |
| 300 | 3×10¹⁸ | −0.072 | +416 | +442 | +453 | +421 | +360 | 7.03×10¹⁶ |
| 300 | 10¹⁹ | −0.040 | +313 | +340 | +353 | +319 | +258 | 2.29×10¹⁷ |
| 300 | 3×10¹⁹ | −0.009 | +221 | +248 | +269 | +227 | +168 | 6.48×10¹⁷ |
| 300 | 10²⁰ | +0.030 | +127 | +154 | +192 | +132 | +75 | 1.79×10¹⁸ |
| 300 | 3×10²⁰ | +0.076 | +63 | +78 | +131 | +59 | −3 | 3.43×10¹⁸ |
| 300 | 10²¹ | +0.147 | +39 | +14 | +53 | +13 | −47 | 4.43×10¹⁸ |
| 600 | 10¹⁷ | −0.276 | −314 | −190 | +494 | −184 | −86 | 2.90×10¹⁶ |
| 600 | 3×10¹⁷ | −0.271 | −278 | −145 | +514 | −134 | −36 | 2.82×10¹⁶ |
| 600 | 10¹⁸ | −0.253 | −135 | +16 | +551 | +46 | +124 | 2.81×10¹⁶ |
| 600 | 3×10¹⁸ | −0.215 | +188 | +290 | +546 | +324 | +326 | 3.93×10¹⁶ |
| 600 | 10¹⁹ | −0.156 | +372 | +393 | +466 | +385 | +337 | 1.04×10¹⁷ |
| 600 | 3×10¹⁹ | −0.099 | +322 | +327 | +375 | +312 | +256 | 2.96×10¹⁷ |
| 600 | 10²⁰ | −0.033 | +228 | +230 | +276 | +214 | +156 | 8.95×10¹⁷ |
| 600 | 3×10²⁰ | +0.034 | +147 | +141 | +189 | +128 | +66 | 2.11×10¹⁸ |
| 600 | 10²¹ | +0.127 | +76 | +52 | +98 | +52 | −19 | 3.85×10¹⁸ |
| 900 | 10¹⁷ | −0.284 | −248 | −175 | +363 | −176 | −130 | 2.34×10¹⁷ |
| 900 | 3×10¹⁷ | −0.284 | −246 | −173 | +365 | −174 | −128 | 2.34×10¹⁷ |
| 900 | 10¹⁸ | −0.281 | −241 | −165 | +369 | −166 | −120 | 2.31×10¹⁷ |
| 900 | 3×10¹⁸ | −0.275 | −223 | −142 | +379 | −141 | −97 | 2.25×10¹⁷ |
| 900 | 10¹⁹ | −0.253 | −149 | −55 | +399 | −47 | −12 | 2.14×10¹⁷ |
| 900 | 3×10¹⁹ | −0.203 | +58 | +134 | +393 | +150 | +145 | 2.50×10¹⁷ |
| 900 | 10²⁰ | −0.116 | +230 | +236 | +319 | +235 | +186 | 5.58×10¹⁷ |
| 900 | 3×10²⁰ | −0.025 | +192 | +177 | +230 | +173 | +115 | 1.39×10¹⁸ |
| 900 | 10²¹ | +0.093 | +111 | +84 | +135 | +88 | +21 | 3.07×10¹⁸ |

With four different tenths of the k-points left out of the fit, the mean S at 300 K and 10¹⁹ holes per cm³ is +319.2, +318.3, +318.9 and +319.7.

With electrons, BoltzTraP2's sums give the following, with S in μV/K:

| T (K) | Net doping per cm³ | Fermi level into the band (eV) | S xx | S yy | S zz | Mean S | Mean S in the second model | σ/τ (S/(m s)) |
| --- | --- | --- | --- | --- | --- | --- | --- | --- |
| 300 | 10¹⁷ | −0.172 | −760 | −762 | −722 | −760 | −721 | 3.22×10¹⁵ |
| 300 | 3×10¹⁷ | −0.144 | −666 | −667 | −629 | −666 | −627 | 9.65×10¹⁵ |
| 300 | 10¹⁸ | −0.113 | −562 | −564 | −526 | −562 | −523 | 3.21×10¹⁶ |
| 300 | 3×10¹⁸ | −0.084 | −467 | −469 | −432 | −468 | −429 | 9.63×10¹⁶ |
| 300 | 10¹⁹ | −0.052 | −364 | −365 | −329 | −364 | −326 | 3.19×10¹⁷ |
| 300 | 3×10¹⁹ | −0.022 | −269 | −271 | −239 | −269 | −234 | 9.42×10¹⁷ |
| 300 | 10²⁰ | +0.017 | −165 | −167 | −148 | −166 | −136 | 2.95×10¹⁸ |
| 300 | 3×10²⁰ | +0.065 | −71 | −73 | −87 | −72 | −46 | 7.03×10¹⁸ |
| 300 | 10²¹ | +0.159 | −22 | −17 | −32 | −20 | +17 | 1.04×10¹⁹ |
| 600 | 10¹⁷ | −0.282 | −348 | −234 | +469 | −233 | −135 | 2.99×10¹⁶ |
| 600 | 3×10¹⁷ | −0.276 | −376 | −274 | +440 | −276 | −181 | 3.13×10¹⁶ |
| 600 | 10¹⁸ | −0.258 | −444 | −378 | +306 | −386 | −307 | 3.83×10¹⁶ |
| 600 | 3×10¹⁸ | −0.221 | −480 | −461 | −85 | −465 | −418 | 6.98×10¹⁶ |
| 600 | 10¹⁹ | −0.162 | −415 | −413 | −360 | −413 | −381 | 2.06×10¹⁷ |
| 600 | 3×10¹⁹ | −0.104 | −324 | −324 | −325 | −324 | −294 | 6.01×10¹⁷ |
| 600 | 10²⁰ | −0.037 | −221 | −221 | −234 | −221 | −191 | 1.89×10¹⁸ |
| 600 | 3×10²⁰ | +0.034 | −128 | −128 | −152 | −129 | −97 | 4.77×10¹⁸ |
| 600 | 10²¹ | +0.143 | −44 | −38 | −80 | −41 | −4 | 9.31×10¹⁸ |
| 900 | 10¹⁷ | −0.278 | −250 | −177 | +362 | −179 | −133 | 2.35×10¹⁷ |
| 900 | 3×10¹⁷ | −0.278 | −251 | −179 | +361 | −181 | −135 | 2.36×10¹⁷ |
| 900 | 10¹⁸ | −0.276 | −257 | −187 | +356 | −189 | −143 | 2.39×10¹⁷ |
| 900 | 3×10¹⁸ | −0.269 | −271 | −206 | +342 | −209 | −163 | 2.48×10¹⁷ |
| 900 | 10¹⁹ | −0.247 | −304 | −259 | +274 | −263 | −220 | 2.93×10¹⁷ |
| 900 | 3×10¹⁹ | −0.197 | −318 | −301 | +38 | −304 | −269 | 4.86×10¹⁷ |
| 900 | 10²⁰ | −0.109 | −252 | −249 | −212 | −250 | −220 | 1.32×10¹⁸ |
| 900 | 3×10²⁰ | −0.013 | −163 | −161 | −194 | −162 | −132 | 3.42×10¹⁸ |
| 900 | 10²¹ | +0.118 | −64 | −60 | −121 | −62 | −29 | 7.53×10¹⁸ |

With four different tenths of the k-points left out of the fit, the mean S at 300 K and 10¹⁹ electrons per cm³ is −362.5, −362.5, −362.1 and −362.6.

### Limits

The error bar on a Seebeck coefficient from the bands alone is its largest change when a tenth of the k-points is left out of the fit. That covers the sampling alone, and not the functional or the model. Along [1 −2 0] and (0.01, 0.01, 1.00) the holes' mass is over 3, so their motion that way would be by hopping, and band transport's values along it aren't to be believed. Along (−0.01, 0.00, 1.00) the electrons' mass is over 3, so their motion that way would be by hopping, and band transport's values along it aren't to be believed. Spin–orbit coupling is left out of F3-1, though heavy elements make up much of a band edge in the run that relaxed the cell, so that side's mass is uncertain. No power factor is given. The least direct gap is under 0.5 eV in the r²SCAN+rVV10 run that relaxed the cell, so the lightest mass is probably too small. The bands are taken as rigid, and as they are at 0 K. Whether the crystal can be doped so far, or survives these temperatures, isn't decided here.
